# Bound pairs of defects: NiH2BrN, polymorph S53

The nominal charges in NiH2BrN are Ni +2, H +1, Br -1 and N -3.

Defects of opposite charge attract, and two antisites that undo each other can sit side by side. So the cheapest neutral exchanges or pairs of vacancies were put in one cell and relaxed, the first on its chosen site and the second on the nearest site of its kind. A vacancy near its own interstitial wasn't tried. Such a pair may heal, but where it doesn't it can be much cheaper than the two apart. Such a cell is neutral, but its dipole still meets its images. That is taken away as for two point charges, of the size that the two have when apart, in the static permittivity, and half of it joins the error bar, taken at their nominal charges if those are larger.

The supercell of 80 atoms, the settings of VASP's r²SCAN+rVV10+U, the formation energy and the crystal's chemical potentials are those of the native point defects. There the perfect cell's energy was −668.4000 eV, and the band edges gave E_v = 2.018 eV and a gap of 1.99 eV.

## The H-on-Ni antisite with the Ni-on-H antisite

The two sites are 2.53 Å apart in the perfect crystal. VASP printed this energy after each step of the relaxation, in eV, and then these last iterations.

```
   1 F= -.63878515E+03 E0= -.63878515E+03  d E =-.767075E-26  mag=     0.0002
   1 F= -.65201954E+03 E0= -.65201954E+03  d E =-.652020E+03  mag=     0.0018
   2 F= -.65601578E+03 E0= -.65601578E+03  d E =-.656016E+03  mag=     0.0013
   3 F= -.65785486E+03 E0= -.65785486E+03  d E =-.657855E+03  mag=     0.0002
   4 F= -.66156018E+03 E0= -.66156018E+03  d E =-.661560E+03  mag=    -0.0004
   5 F= -.66347880E+03 E0= -.66347880E+03  d E =-.663479E+03  mag=     0.0001
   6 F= -.66449976E+03 E0= -.66449976E+03  d E =-.664500E+03  mag=    -0.0002
   7 F= -.66528006E+03 E0= -.66528006E+03  d E =-.665280E+03  mag=     0.0001
   8 F= -.66515038E+03 E0= -.66515038E+03  d E =-.665150E+03  mag=    -0.0001
   9 F= -.66565798E+03 E0= -.66565798E+03  d E =-.665658E+03  mag=     0.0000
  10 F= -.66589560E+03 E0= -.66589560E+03  d E =-.665896E+03  mag=    -0.0002
  11 F= -.66599309E+03 E0= -.66599309E+03  d E =-.665993E+03  mag=    -0.0000
  12 F= -.66606905E+03 E0= -.66606905E+03  d E =-.666069E+03  mag=    -0.0001
  13 F= -.66611089E+03 E0= -.66611089E+03  d E =-.666111E+03  mag=    -0.0001
  14 F= -.66613276E+03 E0= -.66613276E+03  d E =-.666133E+03  mag=     0.0000
  15 F= -.66614057E+03 E0= -.66614057E+03  d E =-.666141E+03  mag=     0.0001
  16 F= -.66614592E+03 E0= -.66614592E+03  d E =-.666146E+03  mag=    -0.0000
  17 F= -.66614888E+03 E0= -.66614888E+03  d E =-.666149E+03  mag=    -0.0000
  18 F= -.66615118E+03 E0= -.66615118E+03  d E =-.666151E+03  mag=    -0.0000
   1 F= -.66615273E+03 E0= -.66615273E+03  d E =-.207157E-15  mag=    -0.0000

       N       E                     dE             d eps       ncg     rms          rms(c)
DAV:   1    -0.666208436059E+03   -0.66621E+03   -0.27828E+00   872   0.475E+00    0.246E+00
DAV:   2    -0.666192418402E+03    0.16018E-01   -0.19752E-01  1100   0.236E+00    0.135E+00
DAV:   3    -0.666164160211E+03    0.28258E-01   -0.35659E-02   960   0.702E-01    0.793E-01
DAV:   4    -0.666150196068E+03    0.13964E-01   -0.86747E-02   928   0.936E-01    0.281E-01
DAV:   5    -0.666152861500E+03   -0.26654E-02   -0.27339E-02   904   0.568E-01    0.348E-01
DAV:   6    -0.666152726511E+03    0.13499E-03   -0.12427E-03   896   0.248E-01
   1 F= -.66615273E+03 E0= -.66615273E+03  d E =-.207157E-15  mag=    -0.0000

  free  energy   TOTEN  =      -666.15272651 eV
  energy  without entropy=     -666.15272651  energy(sigma->0) =     -666.15272651
```

With the other k-point the same atoms gave this.

```
   1 F= -.66614673E+03 E0= -.66614673E+03  d E =-.128971E-16  mag=    -0.0000
```

Among the native defects, the two relaxed states gave these values.

| State | E_defect − E_perfect (eV) | Far atoms' constant (V) | E_corr (eV) | E_f against the pure elements, at E_F = 0 (eV) |
|---|---|---|---|---|
| H-on-Ni antisite at −1 | 10.466 | 0.123 | 0.408 | 1.92 |
| Ni-on-H antisite at +1 | −8.093 | −0.095 | 0.380 | 1.25 |

The pair's cell lies −666.1527 − (−668.4000) = 2.247 eV from the perfect one, and its largest force ended at 0.063 eV/Å. The relaxation and the second sampling of k took 42 min of wall time on 16 CPU cores. Far apart the two are cheapest at charges −1 and +1, where they cost (10.466) + (0.408) + (−8.093) + (0.380) = 3.161 eV, counting each one's difference and its correction. Two such point charges attract by 0.810 eV among their images and by 0.784 eV alone, so +0.026 eV is added to the pair's cell. Their binding energy is 3.161 − (2.273) = 0.89 ± 0.07 eV, where a positive value means that they attract. The error bar covers the k-points, the corrections and the three relaxations, and leaves out strain between images and the functional. An exchange adds and removes nothing, so the pair costs 2.27 eV under any conditions.

## The Br vacancy with the H vacancy

The two sites are 2.63 Å apart in the perfect crystal. VASP printed this energy after each step of the relaxation, in eV, and then these last iterations.

```
   1 F= -.64655536E+03 E0= -.64655536E+03  d E =-.385477E-19  mag=     1.9998
   1 F= -.64676552E+03 E0= -.64676552E+03  d E =-.646766E+03  mag=     2.0001
   2 F= -.64702301E+03 E0= -.64702301E+03  d E =-.647023E+03  mag=     2.0001
   3 F= -.64705064E+03 E0= -.64705064E+03  d E =-.647051E+03  mag=     2.0000
   4 F= -.64707437E+03 E0= -.64707437E+03  d E =-.647074E+03  mag=     2.0000
   5 F= -.64709231E+03 E0= -.64709231E+03  d E =-.647092E+03  mag=     2.0000
   6 F= -.64711383E+03 E0= -.64711383E+03  d E =-.647114E+03  mag=     2.0000
   7 F= -.64713032E+03 E0= -.64713032E+03  d E =-.647130E+03  mag=     2.0001
   8 F= -.64711875E+03 E0= -.64711875E+03  d E =-.647119E+03  mag=     2.0000
   9 F= -.64714659E+03 E0= -.64714659E+03  d E =-.647147E+03  mag=     2.0000
  10 F= -.64714930E+03 E0= -.64714930E+03  d E =-.647149E+03  mag=     1.9999
  11 F= -.64715295E+03 E0= -.64715295E+03  d E =-.647153E+03  mag=     2.0000
  12 F= -.64715453E+03 E0= -.64715453E+03  d E =-.647155E+03  mag=     2.0000
  13 F= -.64715586E+03 E0= -.64715586E+03  d E =-.647156E+03  mag=     2.0001
  14 F= -.64715654E+03 E0= -.64715654E+03  d E =-.647157E+03  mag=     1.9999
   1 F= -.64715738E+03 E0= -.64715738E+03  d E =-.658677E-13  mag=     2.0000

       N       E                     dE             d eps       ncg     rms          rms(c)
DAV:   1    -0.647191107133E+03   -0.64719E+03   -0.22822E+00   800   0.386E+00    0.185E+00
DAV:   2    -0.647181922369E+03    0.91848E-02   -0.12659E-01  1016   0.163E+00    0.111E+00
DAV:   3    -0.647164653176E+03    0.17269E-01   -0.21826E-02   832   0.477E-01    0.660E-01
DAV:   4    -0.647155864286E+03    0.87889E-02   -0.49289E-02   848   0.620E-01    0.230E-01
DAV:   5    -0.647157380496E+03   -0.15162E-02   -0.15071E-02   888   0.355E-01    0.244E-01
DAV:   6    -0.647157378209E+03    0.22876E-05   -0.70320E-04   736   0.145E-01
   1 F= -.64715738E+03 E0= -.64715738E+03  d E =-.658677E-13  mag=     2.0000

  free  energy   TOTEN  =      -647.15737821 eV
  energy  without entropy=     -647.15737821  energy(sigma->0) =     -647.15737821
```

With the other k-point the same atoms gave this.

```
   1 F= -.64714995E+03 E0= -.64714995E+03  d E =-.472961E-13  mag=     2.0000
```

Among the native defects, the two relaxed states gave these values.

| State | E_defect − E_perfect (eV) | Far atoms' constant (V) | E_corr (eV) | E_f against the pure elements, at E_F = 0 (eV) |
|---|---|---|---|---|
| Br vacancy at 0 | 15.693 | 0.000 | 0.000 | 2.63 |
| H vacancy at 0 | 6.079 | 0.000 | 0.000 | 2.67 |

The pair's cell lies −647.1574 − (−668.4000) = 21.243 eV from the perfect one, and its largest force ended at 0.077 eV/Å. The relaxation and the second sampling of k took 19 min of wall time on 16 CPU cores. Far apart the two are cheapest at charges 0 and 0, where they cost (15.693) + (0.000) + (6.079) + (0.000) = 21.772 eV, counting each one's difference and its correction. Their binding energy is 21.772 − (21.243) = 0.53 ± 0.05 eV, where a positive value means that they attract. The error bar covers the k-points, the corrections and the three relaxations, and leaves out strain between images and the functional. With the removed atoms returned to their reservoirs, the pair costs 2.76 eV when fixed by the rival phases.

## The Br-on-N antisite with the N-on-Br antisite

The two sites are 3.27 Å apart in the perfect crystal. VASP printed this energy after each step of the relaxation, in eV, and then these last iterations.

```
   1 F= -.64571835E+03 E0= -.64571835E+03  d E =-.462915E-28  mag=    -0.0011
   1 F= -.65433594E+03 E0= -.65433594E+03  d E =-.654336E+03  mag=    -0.0000
   2 F= -.65661591E+03 E0= -.65661591E+03  d E =-.656616E+03  mag=     0.0000
   3 F= -.65760523E+03 E0= -.65760523E+03  d E =-.657605E+03  mag=     0.0000
   4 F= -.65832034E+03 E0= -.65832034E+03  d E =-.658320E+03  mag=     0.0004
   5 F= -.65880584E+03 E0= -.65880584E+03  d E =-.658806E+03  mag=     0.0593
   6 F= -.65903805E+03 E0= -.65903805E+03  d E =-.659038E+03  mag=    -0.0521
   7 F= -.65939730E+03 E0= -.65939730E+03  d E =-.659397E+03  mag=    -0.1545
   8 F= -.65956682E+03 E0= -.65956682E+03  d E =-.659567E+03  mag=    -0.0005
   9 F= -.65957769E+03 E0= -.65957769E+03  d E =-.659578E+03  mag=    -0.0000
  10 F= -.65964853E+03 E0= -.65964853E+03  d E =-.659649E+03  mag=    -0.0001
  11 F= -.65964767E+03 E0= -.65964767E+03  d E =-.659648E+03  mag=     0.0000
  12 F= -.65911775E+03 E0= -.65911775E+03  d E =-.659118E+03  mag=    -0.0000
  13 F= -.66000710E+03 E0= -.66000710E+03  d E =-.660007E+03  mag=     0.0000
  14 F= -.66013846E+03 E0= -.66013846E+03  d E =-.660138E+03  mag=    -0.0000
  15 F= -.66030582E+03 E0= -.66030582E+03  d E =-.660306E+03  mag=    -0.0000
  16 F= -.66038160E+03 E0= -.66038160E+03  d E =-.660382E+03  mag=     0.0000
  17 F= -.66051200E+03 E0= -.66051200E+03  d E =-.660512E+03  mag=    -0.0000
  18 F= -.66059796E+03 E0= -.66059796E+03  d E =-.660598E+03  mag=    -0.0000
  19 F= -.66060577E+03 E0= -.66060577E+03  d E =-.660606E+03  mag=     0.0000
  20 F= -.66066817E+03 E0= -.66066817E+03  d E =-.660668E+03  mag=     0.0000
  21 F= -.66068391E+03 E0= -.66068391E+03  d E =-.660684E+03  mag=    -0.0000
  22 F= -.66070992E+03 E0= -.66070992E+03  d E =-.660710E+03  mag=    -0.0000
  23 F= -.66072317E+03 E0= -.66072317E+03  d E =-.660723E+03  mag=     0.0000
  24 F= -.66074464E+03 E0= -.66074464E+03  d E =-.660745E+03  mag=    -0.0000
  25 F= -.66075506E+03 E0= -.66075506E+03  d E =-.660755E+03  mag=     0.0000
  26 F= -.66076104E+03 E0= -.66076104E+03  d E =-.660761E+03  mag=     0.0000
  27 F= -.66076634E+03 E0= -.66076634E+03  d E =-.660766E+03  mag=    -0.0000
  28 F= -.66076949E+03 E0= -.66076949E+03  d E =-.660769E+03  mag=     0.0000
  29 F= -.66077136E+03 E0= -.66077136E+03  d E =-.660771E+03  mag=    -0.0000
   1 F= -.66077341E+03 E0= -.66077341E+03  d E =-.819081E-16  mag=    -0.0000

       N       E                     dE             d eps       ncg     rms          rms(c)
...
DAV:   2    -0.660820101019E+03    0.20530E-01   -0.25416E-01  1140   0.304E+00    0.152E+00
DAV:   3    -0.660787064720E+03    0.33036E-01   -0.44310E-02  1092   0.932E-01    0.896E-01
DAV:   4    -0.660770895834E+03    0.16169E-01   -0.94408E-02   904   0.815E-01    0.319E-01
DAV:   5    -0.660773671786E+03   -0.27760E-02   -0.30893E-02  1008   0.623E-01    0.402E-01
DAV:   6    -0.660773537071E+03    0.13472E-03   -0.20861E-03  1112   0.358E-01    0.248E-01
DAV:   7    -0.660773412964E+03    0.12411E-03   -0.79978E-04   736   0.147E-01
   1 F= -.66077341E+03 E0= -.66077341E+03  d E =-.819081E-16  mag=    -0.0000

  free  energy   TOTEN  =      -660.77341296 eV
  energy  without entropy=     -660.77341296  energy(sigma->0) =     -660.77341296
```

With the other k-point the same atoms gave this.

```
   1 F= -.66075518E+03 E0= -.66075518E+03  d E =-.540110E-19  mag=    -0.0000
```

Among the native defects, the two relaxed states gave these values.

| State | E_defect − E_perfect (eV) | Far atoms' constant (V) | E_corr (eV) | E_f against the pure elements, at E_F = 0 (eV) |
|---|---|---|---|---|
| Br-on-N antisite at +1 | −3.361 | −0.103 | 0.388 | 3.19 |
| N-on-Br antisite at −1 | 11.811 | 0.138 | 0.423 | 6.07 |

The pair's cell lies −660.7734 − (−668.4000) = 7.627 eV from the perfect one, and its largest force ended at 0.073 eV/Å. The relaxation and the second sampling of k took 84 min of wall time on 16 CPU cores. Far apart the two are cheapest at charges +1 and −1, where they cost (−3.361) + (0.388) + (11.811) + (0.423) = 9.261 eV, counting each one's difference and its correction. Two such point charges attract by 0.647 eV among their images and by 0.602 eV alone, so +0.045 eV is added to the pair's cell. Their binding energy is 9.261 − (7.672) = 1.59 ± 0.12 eV, where a positive value means that they attract. The error bar covers the k-points, the corrections and the three relaxations, and leaves out strain between images and the functional. An exchange adds and removes nothing, so the pair costs 7.67 eV under any conditions.

At the undoped crystal's Fermi level at 600 K a lone defect can take another charge. In their lowest charges there, the two cost 9.18 eV when fixed by the rival phases, so against those the neutral pair is bound by 1.51 eV. A charged pair wasn't tried, and could bind more.

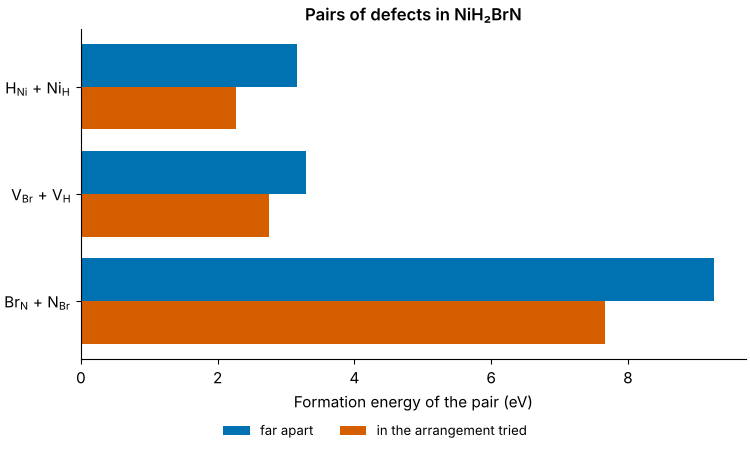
Each neutral pair's formation energy with its two defects far apart, and with the second on the nearest site of its kind to the first one's chosen site, which needn't be the closest pair in the crystal. The difference is their binding energy. A subscript is the site.

One arrangement of each pair was tried: the first defect on its chosen site, and the second on the nearest to that, which needn't be its own best. Another may bind more strongly.
